# The electronic structure of ZnCr2CuI2Br8, state by state (part 2 of 3)

The nominal charges in ZnCr2CuI2Br8 are Zn +2, Cr +3, Cu +2, I -1 and Br -1. A search with a learned interatomic potential found its low states, of which a few were chosen to stand for the rest. The states were relaxed in DFT (VASP 6.6.1, r²SCAN+rVV10, PAW, a cutoff of 600 eV, no spin-orbit coupling and no U), keeping their symmetry. They were picked by the potential's energies, as the lowest states of the close polymorphs and of some unlike ones, with samples of the orderings, so some low states are left out. The relaxations used a coarser k-mesh than the final energies and bands. Spins started parallel, so other magnetic orders weren't tried here. A structure is given by its space group, its conventional cell in Å and degrees, and one atom of each site, with its Wyckoff position and fractional coordinates. Wave vectors and meshes refer to the primitive cell that was calculated, which isn't always the one printed. An atom's neighbours are those within 1.2 times the distance of its nearest, with each distance scaled by the two atoms' covalent radii, and any within the sum of those radii.

F2-219, an ordering of polymorph F2, has 28 atoms in the cell that was calculated.
Relaxed:
P1; a 7.611, b 10.087, c 11.558, α 115.3, β 93.2, γ 93.5
Zn 0.736 0.462 0.643
Zn 0.221 0.898 0.290
Cr 0.388 0.977 0.871
Cr 0.979 0.172 0.469
Cr 0.577 0.384 0.069
Cr 0.484 0.681 0.970
Cu 0.855 0.477 0.360
Cu 0.099 0.882 0.567
I 0.369 0.185 0.113
I 0.146 0.391 0.425
I 0.396 0.799 0.620
I 0.982 0.356 0.726
Br 0.978 0.000 0.229
Br 0.683 0.249 0.425
Br 0.585 0.557 0.301
Br 0.572 0.179 0.845
Br 0.752 0.577 0.021
Br 0.829 0.972 0.513
Br 0.840 0.657 0.588
Br 0.659 0.872 0.925
Br 0.859 0.309 0.132
Br 0.463 0.494 0.737
Br 0.214 0.783 0.917
Br 0.102 0.039 0.799
Br 0.108 0.700 0.337
Br 0.281 0.105 0.511
Br 0.500 0.865 0.204
Br 0.308 0.493 0.018
Zn has 4 I/Br at 2.38–2.54 Å; Cr has 6 I/Br at 2.49–2.75 Å; Cu has 4 I/Br at 2.42–2.62 Å.
By those neighbours, no two Zn share an anion; the Cr polyhedra share edges with one another and form isolated groups and chains; no two Cu share an anion. All the bonds between cations and anions together form a three-dimensional network.
Volume 28.48 Å³/atom. Energy +8.3 meV/atom above DFT's lowest, where the learned potential had +10.6 above its own lowest of these.
On the final k-mesh, 3×3×3, the largest force is 0.030 eV/Å.
The gap is 0.68 eV, and the smallest direct one 0.86 eV.
The valence top lies at Γ in the up spin, and is 36% Br p, 35% I p, 20% Cu d and 8% Cr d. Its inverse masses along x, y and z are 0.41, 0.36 and 0.14 per electron mass.
The conduction bottom lies at 0.5 of the way from Γ to V_2 in the down spin, and is 55% Cu d, 30% Br p and 12% I p. Its inverse masses along x, y and z are 0.18, 0.09 and 0.21 per electron mass.
The net moment's size is 14.00 μB for the 28 atoms, with Cr 2.79 to 2.81, I -0.07 to 0.10, Br -0.04 to 0.10 and Cu 0.43 to 0.44 in the atoms' spheres.
The relaxation and the bands in r²SCAN+rVV10 took 24140 s on 16 CPU cores (AMD EPYC).

F2-393, an ordering of polymorph F2, has 28 atoms in the cell that was calculated.
Relaxed:
P1; a 8.386, b 10.016, c 10.222, α 66.6, β 78.8, γ 85.8
Zn 0.759 0.706 0.536
Zn 0.086 0.576 0.113
Cr 0.372 0.870 0.029
Cr 0.977 0.476 0.822
Cr 0.487 0.963 0.321
Cr 0.231 0.222 0.070
Cu 0.579 0.060 0.626
Cu 0.875 0.367 0.527
I 0.143 0.396 0.606
I 0.606 0.333 0.456
I 0.851 0.094 0.693
I 0.315 0.035 0.537
Br 0.380 0.139 0.877
Br 0.350 0.607 0.184
Br 0.966 0.212 0.996
Br 0.710 0.460 0.758
Br 0.537 0.817 0.826
Br 0.752 0.982 0.384
Br 0.990 0.736 0.646
Br 0.838 0.552 0.023
Br 0.897 0.621 0.342
Br 0.626 0.890 0.117
Br 0.473 0.704 0.496
Br 0.217 0.948 0.239
Br 0.110 0.847 0.961
Br 0.086 0.299 0.266
Br 0.254 0.484 0.892
Br 0.497 0.228 0.146
Zn has 5 or 6 Br at 2.50–2.85 Å; Cr has 6 I/Br at 2.48–2.74 Å; Cu has 4 I/Br at 2.47–2.62 Å.
By those neighbours, the Zn polyhedra share corners with one another and form isolated groups; the Cr polyhedra share edges with one another and form isolated groups; the Cu polyhedra share edges with one another and form isolated groups. All the bonds between cations and anions together form a three-dimensional network.
Volume 27.61 Å³/atom. Energy +13.7 meV/atom above DFT's lowest, where the learned potential had +16.0 above its own lowest of these.
On the final k-mesh, 4×4×4, the largest force is 0.034 eV/Å.
The gap is 0.56 eV, and the smallest direct one 0.76 eV.
The valence top lies at Y in the up spin, and is 51% I p, 26% Cu d, 17% Br p and 4% Cr d. Its inverse masses along x, y and z are 0.64, 0.13 and 0.12 per electron mass.
The conduction bottom lies at Z in the down spin, and is 48% Cu d, 38% I p and 9% Br p. Its inverse masses along x, y and z are 0.60, 0.19 and 0.12 per electron mass.
The net moment's size is 14.00 μB for the 28 atoms, with Cr 2.79 to 2.80, Cu 0.34, Br -0.06 to 0.07 and I 0.05 to 0.27 in the atoms' spheres.
The relaxation and the bands in r²SCAN+rVV10 took 11449 s on 16 CPU cores (AMD EPYC), not counting earlier runs of it.

F2-4, an ordering of polymorph F2, has 28 atoms in the cell that was calculated.
Its relaxation, from the learned potential's structure, with the volume in Å³/atom, the pressure in GPa, the largest force in eV/Å and the energy in meV/atom above the last step's:
27.805 +0.68 0.164 +1.25
28.364 +0.32 0.160 +0.65
28.187 +0.09 0.096 +0.20
28.353 -0.05 0.086 +0.14
28.330 +0.01 0.010 0.00
Relaxed:
P-1; a 7.500, b 10.077, c 11.604, α 65.3, β 84.5, γ 87.3
Zn 2i 0.251 0.113 0.170
Cr 1f 0.500 0.000 0.500
Cr 2i 0.408 0.605 0.594
Cr 1a 0.000 0.000 0.000
Cu 2i 0.881 0.595 0.106
I 2i 0.904 0.539 0.345
I 2i 0.180 0.745 0.043
Br 2i 0.849 0.641 0.880
Br 2i 0.682 0.768 0.547
Br 2i 0.476 0.959 0.731
Br 2i 0.230 0.842 0.545
Br 2i 0.301 0.123 0.951
Br 2i 0.410 0.625 0.370
Br 2i 0.395 0.546 0.826
Br 2i 0.006 0.947 0.234
Zn has 4 Br at 2.37–2.50 Å; Cr has 6 I/Br at 2.50–2.72 Å; Cu has 4 I/Br at 2.44–2.63 Å.
By those neighbours, no two Zn share an anion; the Cr polyhedra share edges with one another and form isolated groups and chains; no two Cu share an anion. All the bonds between cations and anions together form a three-dimensional network.

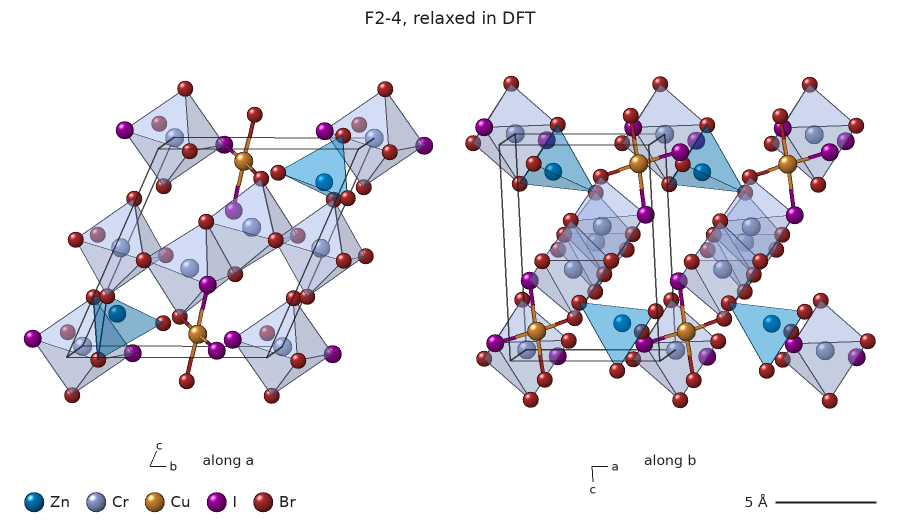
F2-4, relaxed in DFT, seen along a (left) and along b (right), with its conventional cell outlined. Polyhedra are drawn round Zn and Cr.

Volume 28.33 Å³/atom. Energy +2.3 meV/atom above DFT's lowest, where the learned potential had +1.9 above its own lowest of these.
On the final k-mesh, 3×3×2, the largest force is 0.011 eV/Å.
The gap is 0.44 eV, and the smallest direct one 0.92 eV.
The valence top lies at U in the up spin, and is 43% I p, 28% Cu d and 26% Br p. Its inverse masses along x, y and z are 0.28, 0.19 and 0.57 per electron mass.
The conduction bottom lies at U in the down spin, and is 55% Cu d, 22% I p and 20% Br p. Its inverse masses along x, y and z are 0.29, 0.21 and 0.50 per electron mass.
The net moment's size is 14.00 μB for the 28 atoms, with Cr 2.79, Cu 0.40, Br -0.04 to 0.07 and I 0.07 to 0.09 in the atoms' spheres.
The relaxation and the bands in r²SCAN+rVV10 took 9070 s on 16 CPU cores (AMD EPYC).
The bands nearest the valence top, in eV from it, for the up spin:
Γ: -0.90 -0.77 -0.69 -0.67 -0.55 -0.45 -0.26 -0.08 1.28 1.32 1.41 1.46 1.49 1.56 1.66 1.71
X: -0.87 -0.87 -0.73 -0.68 -0.56 -0.52 -0.33 -0.09 1.26 1.35 1.44 1.45 1.48 1.52 1.65 1.66
Y: -0.87 -0.81 -0.77 -0.66 -0.61 -0.50 -0.29 -0.03 1.24 1.33 1.37 1.40 1.49 1.56 1.62 1.63
Z: -0.81 -0.80 -0.76 -0.72 -0.61 -0.46 -0.37 -0.02 1.33 1.38 1.40 1.45 1.48 1.54 1.63 1.67
R: -0.95 -0.84 -0.77 -0.75 -0.69 -0.45 -0.29 -0.03 1.25 1.31 1.35 1.42 1.46 1.51 1.62 1.70
T: -0.92 -0.81 -0.69 -0.67 -0.60 -0.55 -0.34 -0.04 1.27 1.28 1.40 1.44 1.50 1.54 1.60 1.71
U: -0.95 -0.84 -0.71 -0.68 -0.62 -0.58 -0.35 0.01 1.37 1.40 1.43 1.45 1.45 1.46 1.64 1.72
V: -0.94 -0.86 -0.74 -0.69 -0.64 -0.48 -0.34 -0.01 1.18 1.32 1.35 1.37 1.47 1.50 1.67 1.70
0.5 of the way from Γ to X: -0.89 -0.84 -0.72 -0.68 -0.59 -0.47 -0.30 -0.09 1.27 1.33 1.42 1.45 1.49 1.55 1.64 1.69
0.5 of the way from Y to Γ: -0.90 -0.88 -0.73 -0.66 -0.59 -0.45 -0.29 -0.05 1.25 1.32 1.43 1.44 1.45 1.56 1.66 1.67
0.5 of the way from Γ to Z: -0.86 -0.79 -0.72 -0.68 -0.59 -0.45 -0.33 -0.05 1.30 1.35 1.41 1.46 1.49 1.55 1.66 1.68
0.5 of the way from R to Γ: -0.91 -0.82 -0.72 -0.69 -0.64 -0.48 -0.34 -0.01 1.29 1.34 1.37 1.44 1.45 1.55 1.59 1.71
0.5 of the way from Γ to T: -0.88 -0.87 -0.73 -0.64 -0.60 -0.48 -0.36 0.01 1.30 1.33 1.39 1.44 1.46 1.53 1.64 1.70
0.5 of the way from U to Γ: -0.94 -0.78 -0.73 -0.70 -0.62 -0.48 -0.31 -0.03 1.32 1.36 1.42 1.44 1.48 1.52 1.65 1.70
0.5 of the way from Γ to V: -0.90 -0.85 -0.72 -0.65 -0.62 -0.47 -0.31 -0.06 1.25 1.31 1.39 1.43 1.44 1.58 1.60 1.70
The bands nearest the valence top, in eV from it, for the down spin:
Γ: -1.05 -0.92 -0.85 -0.77 -0.77 -0.65 -0.53 -0.49 0.55 0.73 2.29 2.31 2.52 2.58 2.58 2.61
X: -1.16 -1.11 -0.91 -0.76 -0.70 -0.69 -0.60 -0.51 0.57 0.68 2.25 2.35 2.51 2.56 2.57 2.63
Y: -1.17 -1.12 -1.05 -0.84 -0.83 -0.65 -0.64 -0.47 0.50 0.81 2.33 2.40 2.46 2.57 2.60 2.61
Z: -1.03 -1.00 -0.95 -0.81 -0.76 -0.74 -0.57 -0.45 0.47 0.79 2.31 2.40 2.52 2.56 2.63 2.63
R: -1.25 -1.05 -0.94 -0.90 -0.84 -0.81 -0.68 -0.50 0.52 0.77 2.27 2.35 2.53 2.53 2.58 2.65
T: -1.19 -1.03 -0.96 -0.90 -0.73 -0.61 -0.55 -0.49 0.51 0.71 2.31 2.33 2.50 2.58 2.60 2.62
U: -1.18 -1.03 -1.01 -0.76 -0.74 -0.70 -0.58 -0.57 0.45 0.85 2.28 2.44 2.51 2.56 2.60 2.63
V: -1.13 -1.11 -0.98 -0.87 -0.81 -0.73 -0.63 -0.54 0.48 0.77 2.30 2.46 2.50 2.54 2.59 2.60
0.5 of the way from Γ to X: -1.10 -1.02 -0.89 -0.76 -0.73 -0.69 -0.59 -0.49 0.56 0.71 2.28 2.33 2.51 2.55 2.59 2.61
0.5 of the way from Y to Γ: -1.17 -1.02 -0.99 -0.83 -0.77 -0.67 -0.59 -0.48 0.52 0.78 2.32 2.33 2.53 2.56 2.59 2.64
0.5 of the way from Γ to Z: -1.04 -0.95 -0.87 -0.78 -0.76 -0.70 -0.57 -0.47 0.51 0.76 2.31 2.34 2.55 2.56 2.59 2.62
0.5 of the way from R to Γ: -1.19 -1.05 -0.94 -0.81 -0.78 -0.77 -0.62 -0.50 0.47 0.83 2.30 2.40 2.52 2.56 2.58 2.61
0.5 of the way from Γ to T: -1.14 -1.02 -0.93 -0.85 -0.73 -0.66 -0.58 -0.48 0.46 0.81 2.32 2.39 2.52 2.58 2.60 2.60
0.5 of the way from U to Γ: -1.12 -0.96 -0.89 -0.79 -0.74 -0.68 -0.60 -0.52 0.49 0.80 2.29 2.35 2.52 2.58 2.60 2.62
0.5 of the way from Γ to V: -1.17 -1.03 -0.98 -0.80 -0.78 -0.72 -0.59 -0.49 0.52 0.76 2.30 2.37 2.51 2.53 2.60 2.63
The density of states per eV and atom, smeared by 0.1 eV, against the energy in eV from the valence top. An orbital's share counts only what lies in the atoms' spheres. Energies with no states are left out. Columns: total, Cr d, Cu s, Cu d, Zn s, Zn d, Br p, I p, up, down.
-7.0: 0.10 0.00 0.00 0.00 0.00 0.09 0.00 0.00 0.05 0.04
-6.8: 1.70 0.00 0.00 0.00 0.00 1.51 0.07 0.00 0.87 0.83
-6.6: 1.68 0.00 0.00 0.00 0.00 1.54 0.04 0.00 0.82 0.86
-6.4: 0.12 0.00 0.00 0.00 0.00 0.11 0.00 0.00 0.05 0.06
-5.8: 0.01 0.00 0.00 0.00 0.00 0.00 0.00 0.00 0.01 0.00
-5.6: 0.17 0.00 0.00 0.00 0.03 0.00 0.06 0.00 0.13 0.05
-5.4: 0.29 0.00 0.00 0.00 0.04 0.01 0.10 0.00 0.13 0.16
-5.2: 0.32 0.00 0.00 0.00 0.03 0.01 0.11 0.01 0.19 0.12
-5.0: 0.34 0.01 0.01 0.01 0.01 0.01 0.11 0.02 0.24 0.10
-4.8: 0.57 0.02 0.02 0.01 0.00 0.01 0.19 0.03 0.33 0.24
-4.6: 0.63 0.02 0.02 0.02 0.00 0.01 0.21 0.04 0.32 0.31
-4.4: 0.76 0.03 0.01 0.08 0.00 0.01 0.25 0.04 0.44 0.32
-4.2: 1.05 0.05 0.01 0.09 0.00 0.01 0.37 0.05 0.67 0.38
-4.0: 1.28 0.07 0.00 0.07 0.00 0.01 0.49 0.05 0.67 0.61
-3.8: 1.17 0.09 0.00 0.07 0.00 0.01 0.44 0.05 0.62 0.55
-3.6: 1.13 0.11 0.00 0.07 0.00 0.01 0.42 0.05 0.61 0.52
-3.4: 1.13 0.12 0.00 0.08 0.00 0.02 0.42 0.05 0.61 0.52
-3.2: 1.06 0.10 0.00 0.11 0.00 0.01 0.38 0.06 0.45 0.61
-3.0: 1.18 0.11 0.00 0.17 0.00 0.01 0.40 0.07 0.53 0.65
-2.8: 1.31 0.12 0.00 0.23 0.00 0.01 0.43 0.07 0.77 0.54
-2.6: 1.38 0.11 0.00 0.27 0.00 0.01 0.46 0.08 0.66 0.73
-2.4: 1.46 0.11 0.00 0.34 0.00 0.01 0.47 0.07 0.73 0.73
-2.2: 1.56 0.16 0.00 0.34 0.00 0.01 0.52 0.07 0.88 0.68
-2.0: 1.56 0.20 0.00 0.31 0.00 0.01 0.50 0.08 0.80 0.76
-1.8: 1.39 0.19 0.00 0.22 0.00 0.01 0.48 0.08 0.69 0.70
-1.6: 1.38 0.22 0.00 0.13 0.00 0.01 0.52 0.08 0.75 0.63
-1.4: 1.18 0.18 0.00 0.11 0.00 0.01 0.45 0.08 0.69 0.49
-1.2: 1.22 0.20 0.00 0.12 0.00 0.01 0.46 0.09 0.73 0.49
-1.0: 1.02 0.16 0.00 0.12 0.00 0.00 0.33 0.12 0.65 0.37
-0.8: 0.93 0.09 0.00 0.11 0.00 0.00 0.24 0.21 0.51 0.42
-0.6: 0.74 0.04 0.00 0.06 0.00 0.00 0.17 0.23 0.37 0.37
-0.4: 0.33 0.02 0.00 0.03 0.00 0.00 0.07 0.11 0.22 0.11
-0.2: 0.11 0.00 0.00 0.02 0.00 0.00 0.02 0.03 0.11 0.00
0.0: 0.13 0.00 0.00 0.03 0.00 0.00 0.02 0.04 0.13 0.00
0.2: 0.01 0.00 0.00 0.00 0.00 0.00 0.00 0.00 0.01 0.00
0.4: 0.08 0.00 0.00 0.04 0.00 0.00 0.01 0.01 0.00 0.08
0.6: 0.13 0.00 0.00 0.05 0.00 0.00 0.02 0.02 0.00 0.13
0.8: 0.13 0.00 0.00 0.05 0.00 0.00 0.02 0.03 0.00 0.13
1.0: 0.02 0.00 0.00 0.00 0.00 0.00 0.00 0.00 0.01 0.01
1.2: 0.20 0.12 0.00 0.00 0.00 0.00 0.03 0.01 0.20 0.00
1.4: 0.65 0.38 0.00 0.00 0.00 0.00 0.12 0.03 0.65 0.00
1.6: 0.45 0.26 0.00 0.00 0.00 0.00 0.09 0.03 0.45 0.00
1.8: 0.12 0.07 0.00 0.00 0.00 0.00 0.03 0.01 0.12 0.00
2.2: 0.13 0.09 0.00 0.00 0.00 0.00 0.00 0.00 0.00 0.13
2.4: 0.37 0.25 0.00 0.00 0.00 0.00 0.01 0.00 0.00 0.37
2.6: 0.90 0.64 0.00 0.00 0.00 0.00 0.04 0.01 0.00 0.90
2.8: 1.06 0.75 0.00 0.00 0.00 0.00 0.07 0.02 0.00 1.06
3.0: 0.75 0.53 0.00 0.00 0.00 0.00 0.07 0.01 0.00 0.75
3.2: 0.33 0.23 0.00 0.00 0.00 0.00 0.03 0.01 0.00 0.33
3.4: 0.02 0.02 0.00 0.00 0.00 0.00 0.00 0.00 0.00 0.02
3.6: 0.01 0.00 0.00 0.00 0.00 0.00 0.00 0.00 0.01 0.00
3.8: 0.05 0.00 0.00 0.00 0.01 0.00 0.01 0.00 0.04 0.01
4.0: 0.17 0.00 0.00 0.00 0.04 0.00 0.03 0.00 0.11 0.06
4.2: 0.26 0.01 0.01 0.00 0.06 0.00 0.05 0.01 0.13 0.12
4.4: 0.19 0.01 0.01 0.00 0.04 0.00 0.04 0.00 0.07 0.12
4.6: 0.12 0.00 0.02 0.00 0.02 0.00 0.02 0.00 0.08 0.04
4.8: 0.22 0.00 0.04 0.00 0.01 0.00 0.03 0.01 0.13 0.09
5.0: 0.23 0.01 0.05 0.00 0.01 0.00 0.03 0.01 0.10 0.13
5.2: 0.14 0.00 0.03 0.00 0.00 0.00 0.02 0.01 0.05 0.10
5.4: 0.09 0.00 0.01 0.00 0.00 0.00 0.01 0.00 0.05 0.04
5.6: 0.26 0.00 0.01 0.00 0.00 0.00 0.02 0.00 0.21 0.05
5.8: 0.35 0.00 0.01 0.00 0.00 0.00 0.02 0.01 0.15 0.20
6.0: 0.36 0.00 0.00 0.00 0.00 0.00 0.02 0.00 0.21 0.16
6.2: 0.42 0.00 0.00 0.00 0.00 0.00 0.03 0.00 0.26 0.15
6.4: 0.54 0.01 0.00 0.00 0.00 0.00 0.04 0.01 0.33 0.21
6.6: 0.53 0.01 0.00 0.00 0.00 0.00 0.04 0.01 0.27 0.25
6.8: 0.52 0.01 0.00 0.00 0.00 0.00 0.03 0.01 0.24 0.28
7.0: 0.56 0.01 0.00 0.00 0.00 0.00 0.03 0.01 0.29 0.28
7.2: 0.60 0.01 0.00 0.00 0.00 0.00 0.04 0.01 0.26 0.34

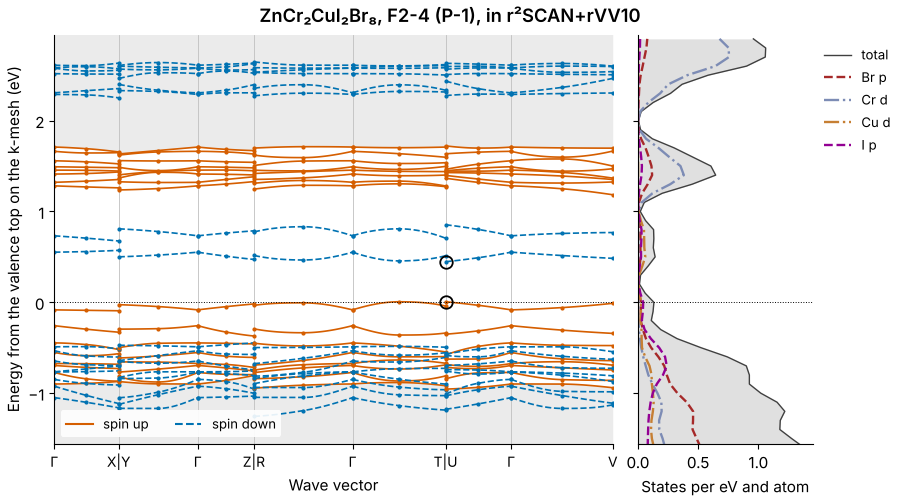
Bands and density of states of F2-4, in its cell of 28 atoms. The gap is 0.44 eV and between opposite spins. The valence top lies at U with most weight on I p, and the conduction bottom at U with most on Cu d. Dots are calculated levels and lines join them in order of energy; only 16 bands round the valence top were kept for each spin, and any others lie in the grey areas. Rings mark the band edges.

F2-53, an ordering of polymorph F2, has 28 atoms in the cell that was calculated.
Its relaxation, from the learned potential's structure, with the volume in Å³/atom, the pressure in GPa, the largest force in eV/Å and the energy in meV/atom above the last step's:
27.560 +0.31 1.877 +83.28
27.012 +0.69 1.891 +81.74
27.100 +0.76 1.601 +55.05
27.124 +0.83 1.339 +41.26
27.188 +0.78 1.083 +27.53
27.370 +0.64 0.683 +17.66
27.994 +0.17 0.394 +12.11
28.135 +0.16 0.296 +9.69
28.448 -0.09 0.465 +10.17
28.482 -0.09 0.409 +8.91
28.613 -0.14 0.250 +7.07
28.651 -0.01 0.331 +5.51
28.734 +0.01 0.332 +4.24
28.759 +0.08 0.324 +3.13
28.777 +0.06 0.373 +2.25
28.665 +0.11 0.308 +1.49
28.601 +0.09 0.403 +1.98
28.734 +0.05 0.271 +1.15
28.773 -0.01 0.287 +1.13
28.774 +0.05 0.162 +0.50
28.725 +0.10 0.431 +1.48
28.771 +0.03 0.171 +0.23
28.794 +0.03 0.100 +0.14
28.764 +0.01 0.046 +0.04
28.720 +0.03 0.057 +0.03
28.703 +0.05 0.026 0.00
Relaxed:
P1; a 7.647, b 9.989, c 11.670, α 115.1, β 92.4, γ 93.6
Zn 0.730 0.394 0.795
Zn 0.241 0.953 0.134
Cr 0.977 0.185 0.472
Cr 0.885 0.485 0.376
Cr 0.484 0.672 0.965
Cr 0.069 0.879 0.561
Cu 0.372 0.973 0.867
Cu 0.604 0.387 0.076
I 0.376 0.800 0.625
I 0.942 0.988 0.224
I 0.579 0.565 0.314
I 0.082 0.060 0.811
Br 0.358 0.156 0.093
Br 0.154 0.373 0.422
Br 0.710 0.295 0.429
Br 0.630 0.199 0.853
Br 0.782 0.604 0.010
Br 0.002 0.372 0.703
Br 0.799 0.995 0.520
Br 0.886 0.684 0.599
Br 0.634 0.873 0.919
Br 0.873 0.317 0.144
Br 0.487 0.494 0.732
Br 0.188 0.741 0.920
Br 0.068 0.679 0.337
Br 0.243 0.072 0.511
Br 0.475 0.848 0.200
Br 0.336 0.470 0.012
Zn has 4 I/Br at 2.37–2.53 Å; Cr has 6 I/Br at 2.50–2.71 Å; Cu has 4 or 5 I/Br at 2.43–2.87 Å (uncounted ones from 2.94).
By those neighbours, no two Zn share an anion; the Cr polyhedra share edges with one another and form isolated groups and chains; no two Cu share an anion. All the bonds between cations and anions together form a three-dimensional network.

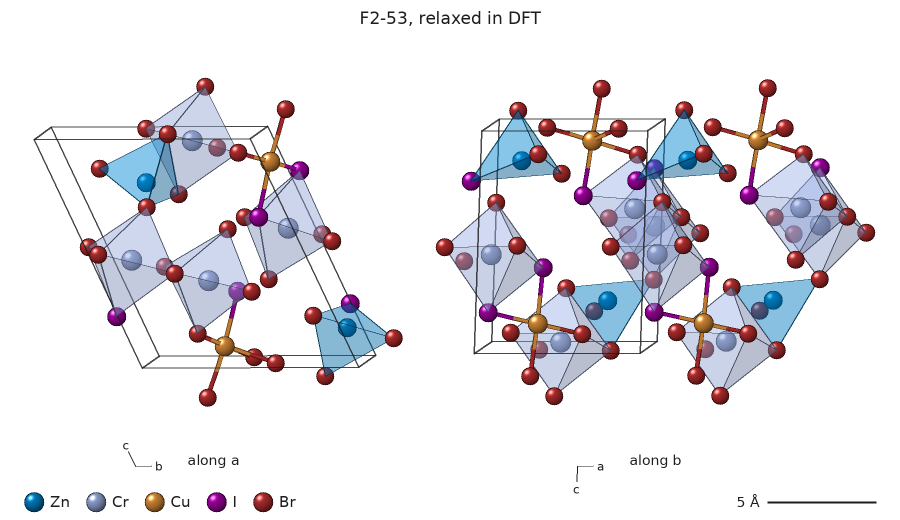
F2-53, relaxed in DFT, seen along a (left) and along b (right), with its conventional cell outlined. Polyhedra are drawn round Zn and Cr.

Volume 28.70 Å³/atom. Energy +4.4 meV/atom above DFT's lowest, where the learned potential had +5.5 above its own lowest of these.
On the final k-mesh, 3×3×2, the largest force is 0.024 eV/Å.
The gap is 0.42 eV, and the smallest direct one 0.94 eV.
The valence top lies at V_2 in the up spin, and is 42% I p, 27% Br p, 25% Cu d and 4% Cr d. Its inverse masses along x, y and z are -0.01, 0.10 and 0.36 per electron mass.
The conduction bottom lies at Y in the down spin, and is 57% Cu d, 26% Br p and 14% I p. Its inverse masses along x, y and z are 0.16, 0.15 and 0.53 per electron mass.
The net moment's size is 14.00 μB for the 28 atoms, with Cu 0.40 to 0.43, Cr 2.77 to 2.80, Br -0.04 to 0.09 and I -0.04 to 0.10 in the atoms' spheres.
The relaxation and the bands in r²SCAN+rVV10 took 22852 s on 16 CPU cores (AMD EPYC).
The bands nearest the valence top, in eV from it, for the up spin:
Γ: -0.84 -0.83 -0.70 -0.67 -0.63 -0.57 -0.33 -0.09 1.28 1.41 1.44 1.52 1.54 1.57 1.66 1.70
X: -0.89 -0.82 -0.77 -0.67 -0.61 -0.53 -0.38 -0.07 1.27 1.39 1.43 1.46 1.54 1.57 1.63 1.65
Y: -0.82 -0.79 -0.73 -0.69 -0.65 -0.54 -0.49 -0.01 1.38 1.42 1.43 1.49 1.50 1.54 1.67 1.71
Z: -0.86 -0.86 -0.75 -0.74 -0.64 -0.55 -0.44 0.00 1.39 1.40 1.45 1.47 1.51 1.53 1.66 1.76
R_2: -0.88 -0.85 -0.68 -0.67 -0.62 -0.60 -0.37 -0.05 1.22 1.40 1.44 1.46 1.48 1.53 1.67 1.68
T_2: -0.82 -0.80 -0.76 -0.71 -0.66 -0.57 -0.41 -0.08 1.28 1.41 1.45 1.50 1.54 1.55 1.63 1.68
U_2: -0.87 -0.84 -0.75 -0.65 -0.64 -0.62 -0.37 -0.01 1.29 1.34 1.43 1.46 1.53 1.54 1.64 1.72
V_2: -0.91 -0.81 -0.74 -0.67 -0.65 -0.50 -0.45 0.00 1.31 1.32 1.48 1.50 1.51 1.57 1.64 1.72
0.2 of the way from Γ to X: -0.84 -0.82 -0.72 -0.66 -0.63 -0.57 -0.33 -0.09 1.28 1.39 1.45 1.52 1.53 1.58 1.65 1.70
0.4 of the way from Γ to X: -0.84 -0.83 -0.75 -0.65 -0.64 -0.56 -0.34 -0.08 1.28 1.38 1.46 1.51 1.53 1.58 1.64 1.69
0.6 of the way from Γ to X: -0.86 -0.83 -0.77 -0.66 -0.62 -0.55 -0.36 -0.07 1.27 1.38 1.45 1.49 1.53 1.57 1.63 1.68
0.8 of the way from Γ to X: -0.88 -0.82 -0.77 -0.66 -0.61 -0.54 -0.37 -0.07 1.27 1.39 1.44 1.47 1.54 1.57 1.62 1.66
0.2 of the way from Y to Γ: -0.82 -0.80 -0.73 -0.68 -0.65 -0.54 -0.48 -0.01 1.36 1.42 1.43 1.49 1.51 1.54 1.67 1.71
0.4 of the way from Y to Γ: -0.83 -0.80 -0.73 -0.67 -0.65 -0.55 -0.44 -0.03 1.34 1.42 1.44 1.49 1.52 1.55 1.67 1.71
0.6 of the way from Y to Γ: -0.84 -0.82 -0.73 -0.67 -0.64 -0.56 -0.39 -0.06 1.31 1.42 1.43 1.51 1.53 1.55 1.67 1.70
0.8 of the way from Y to Γ: -0.84 -0.82 -0.71 -0.67 -0.64 -0.56 -0.34 -0.08 1.29 1.41 1.44 1.52 1.54 1.56 1.66 1.70
0.2 of the way from Γ to Z: -0.83 -0.83 -0.72 -0.67 -0.64 -0.57 -0.34 -0.08 1.29 1.41 1.44 1.51 1.53 1.57 1.67 1.70
0.4 of the way from Γ to Z: -0.83 -0.83 -0.75 -0.69 -0.65 -0.57 -0.37 -0.06 1.32 1.42 1.44 1.49 1.53 1.56 1.68 1.70
0.6 of the way from Γ to Z: -0.84 -0.83 -0.75 -0.72 -0.65 -0.57 -0.41 -0.03 1.35 1.43 1.45 1.46 1.52 1.54 1.67 1.72
0.8 of the way from Γ to Z: -0.86 -0.84 -0.75 -0.74 -0.64 -0.56 -0.43 -0.01 1.38 1.42 1.45 1.46 1.51 1.53 1.66 1.75
0.2 of the way from R_2 to Γ: -0.87 -0.85 -0.68 -0.66 -0.65 -0.59 -0.38 -0.05 1.24 1.40 1.44 1.46 1.48 1.55 1.66 1.68
0.4 of the way from R_2 to Γ: -0.86 -0.83 -0.73 -0.65 -0.63 -0.56 -0.40 -0.06 1.26 1.38 1.45 1.47 1.50 1.59 1.64 1.67
0.6 of the way from R_2 to Γ: -0.88 -0.82 -0.75 -0.64 -0.62 -0.54 -0.39 -0.08 1.27 1.38 1.46 1.49 1.52 1.60 1.64 1.66
0.8 of the way from R_2 to Γ: -0.85 -0.82 -0.73 -0.65 -0.63 -0.56 -0.35 -0.09 1.28 1.39 1.45 1.52 1.53 1.58 1.66 1.68
0.2 of the way from Γ to T_2: -0.84 -0.82 -0.71 -0.67 -0.64 -0.57 -0.33 -0.09 1.28 1.41 1.44 1.52 1.54 1.58 1.65 1.70
0.4 of the way from Γ to T_2: -0.84 -0.81 -0.72 -0.69 -0.65 -0.57 -0.35 -0.09 1.28 1.41 1.44 1.52 1.54 1.58 1.65 1.69
0.6 of the way from Γ to T_2: -0.84 -0.79 -0.74 -0.71 -0.66 -0.57 -0.38 -0.09 1.28 1.41 1.44 1.51 1.54 1.56 1.64 1.68
0.8 of the way from Γ to T_2: -0.83 -0.79 -0.76 -0.71 -0.66 -0.56 -0.41 -0.08 1.28 1.41 1.45 1.50 1.54 1.55 1.63 1.68
0.2 of the way from U_2 to Γ: -0.87 -0.84 -0.76 -0.65 -0.62 -0.61 -0.38 -0.01 1.29 1.36 1.44 1.46 1.53 1.54 1.63 1.72
0.4 of the way from U_2 to Γ: -0.87 -0.84 -0.77 -0.65 -0.61 -0.57 -0.41 -0.02 1.31 1.37 1.44 1.48 1.51 1.55 1.62 1.72
0.6 of the way from U_2 to Γ: -0.86 -0.84 -0.75 -0.65 -0.62 -0.55 -0.41 -0.04 1.32 1.39 1.43 1.50 1.51 1.56 1.65 1.71
0.8 of the way from U_2 to Γ: -0.84 -0.83 -0.72 -0.66 -0.63 -0.56 -0.36 -0.07 1.29 1.40 1.44 1.52 1.52 1.57 1.67 1.69
0.2 of the way from Γ to V_2: -0.84 -0.81 -0.72 -0.66 -0.64 -0.56 -0.36 -0.07 1.30 1.40 1.44 1.51 1.53 1.55 1.66 1.71
0.4 of the way from Γ to V_2: -0.85 -0.80 -0.74 -0.66 -0.64 -0.54 -0.41 -0.03 1.33 1.39 1.43 1.50 1.51 1.54 1.66 1.71
0.6 of the way from Γ to V_2: -0.85 -0.81 -0.76 -0.68 -0.64 -0.51 -0.45 -0.01 1.33 1.38 1.43 1.49 1.51 1.54 1.66 1.71
0.8 of the way from Γ to V_2: -0.89 -0.81 -0.75 -0.68 -0.64 -0.50 -0.46 0.00 1.32 1.34 1.47 1.50 1.51 1.56 1.65 1.71
The bands nearest the valence top, in eV from it, for the down spin:
Γ: -0.99 -0.84 -0.81 -0.80 -0.75 -0.73 -0.67 -0.61 0.51 0.74 2.31 2.35 2.53 2.57 2.59 2.64
X: -1.13 -1.05 -1.03 -0.89 -0.82 -0.74 -0.71 -0.51 0.49 0.79 2.37 2.44 2.45 2.58 2.60 2.65
Y: -1.04 -0.99 -0.91 -0.82 -0.76 -0.69 -0.65 -0.60 0.42 0.81 2.35 2.42 2.50 2.56 2.64 2.69
Z: -1.05 -1.03 -0.93 -0.81 -0.76 -0.73 -0.67 -0.57 0.44 0.85 2.30 2.48 2.50 2.55 2.58 2.70
R_2: -1.08 -1.00 -0.93 -0.90 -0.83 -0.78 -0.70 -0.61 0.47 0.77 2.34 2.49 2.51 2.55 2.60 2.65
T_2: -0.97 -0.91 -0.84 -0.80 -0.74 -0.71 -0.65 -0.62 0.51 0.72 2.28 2.38 2.53 2.56 2.59 2.67
U_2: -1.09 -1.03 -0.90 -0.87 -0.83 -0.78 -0.69 -0.68 0.48 0.81 2.31 2.38 2.54 2.57 2.60 2.68
V_2: -1.03 -0.97 -0.94 -0.90 -0.79 -0.74 -0.65 -0.48 0.45 0.76 2.34 2.39 2.50 2.58 2.61 2.66
0.2 of the way from Γ to X: -1.02 -0.87 -0.82 -0.80 -0.76 -0.74 -0.67 -0.61 0.51 0.74 2.32 2.36 2.53 2.57 2.60 2.63
0.4 of the way from Γ to X: -1.06 -0.97 -0.84 -0.81 -0.79 -0.74 -0.68 -0.59 0.50 0.76 2.34 2.37 2.54 2.56 2.62 2.64
0.6 of the way from Γ to X: -1.10 -1.04 -0.90 -0.84 -0.81 -0.75 -0.69 -0.55 0.50 0.78 2.36 2.38 2.52 2.57 2.62 2.65
0.8 of the way from Γ to X: -1.13 -1.06 -0.97 -0.88 -0.82 -0.74 -0.70 -0.52 0.49 0.79 2.37 2.41 2.48 2.58 2.60 2.65
0.2 of the way from Y to Γ: -1.04 -0.99 -0.90 -0.82 -0.76 -0.69 -0.65 -0.61 0.43 0.80 2.35 2.40 2.51 2.56 2.63 2.67
0.4 of the way from Y to Γ: -1.04 -0.94 -0.87 -0.81 -0.77 -0.70 -0.64 -0.61 0.45 0.79 2.35 2.38 2.54 2.55 2.62 2.65
0.6 of the way from Y to Γ: -1.02 -0.88 -0.84 -0.81 -0.79 -0.72 -0.65 -0.62 0.47 0.77 2.34 2.36 2.54 2.55 2.61 2.63
0.8 of the way from Y to Γ: -1.00 -0.85 -0.81 -0.80 -0.77 -0.73 -0.66 -0.61 0.50 0.75 2.32 2.35 2.53 2.57 2.60 2.63
0.2 of the way from Γ to Z: -1.00 -0.84 -0.82 -0.78 -0.76 -0.75 -0.69 -0.61 0.50 0.75 2.32 2.35 2.53 2.58 2.60 2.64
0.4 of the way from Γ to Z: -1.00 -0.90 -0.86 -0.79 -0.76 -0.73 -0.70 -0.60 0.48 0.78 2.33 2.37 2.52 2.58 2.61 2.65
0.6 of the way from Γ to Z: -1.03 -0.98 -0.90 -0.80 -0.76 -0.72 -0.68 -0.60 0.46 0.81 2.31 2.40 2.52 2.58 2.61 2.67
0.8 of the way from Γ to Z: -1.05 -1.02 -0.93 -0.81 -0.76 -0.73 -0.67 -0.58 0.44 0.84 2.30 2.45 2.51 2.57 2.58 2.69
0.2 of the way from R_2 to Γ: -1.08 -1.01 -0.94 -0.85 -0.80 -0.77 -0.69 -0.62 0.48 0.77 2.34 2.47 2.49 2.56 2.62 2.67
0.4 of the way from R_2 to Γ: -1.05 -0.98 -0.92 -0.81 -0.78 -0.76 -0.66 -0.65 0.48 0.76 2.33 2.42 2.50 2.54 2.66 2.67
0.6 of the way from R_2 to Γ: -1.03 -0.94 -0.86 -0.79 -0.77 -0.76 -0.68 -0.63 0.50 0.75 2.34 2.37 2.52 2.54 2.63 2.64
0.8 of the way from R_2 to Γ: -1.01 -0.87 -0.81 -0.79 -0.77 -0.75 -0.67 -0.64 0.51 0.74 2.33 2.35 2.53 2.55 2.61 2.63
0.2 of the way from Γ to T_2: -0.98 -0.84 -0.81 -0.80 -0.76 -0.74 -0.68 -0.62 0.51 0.74 2.32 2.35 2.53 2.57 2.60 2.63
0.4 of the way from Γ to T_2: -0.96 -0.86 -0.83 -0.80 -0.77 -0.73 -0.68 -0.62 0.51 0.73 2.32 2.35 2.52 2.57 2.60 2.64
0.6 of the way from Γ to T_2: -0.95 -0.90 -0.84 -0.81 -0.76 -0.71 -0.66 -0.62 0.51 0.72 2.31 2.37 2.52 2.56 2.60 2.66
0.8 of the way from Γ to T_2: -0.96 -0.91 -0.84 -0.80 -0.75 -0.70 -0.65 -0.62 0.51 0.72 2.29 2.38 2.53 2.55 2.60 2.67
0.2 of the way from U_2 to Γ: -1.09 -1.02 -0.90 -0.85 -0.82 -0.79 -0.69 -0.68 0.47 0.81 2.31 2.39 2.52 2.57 2.61 2.66
0.4 of the way from U_2 to Γ: -1.08 -1.01 -0.87 -0.83 -0.80 -0.78 -0.70 -0.67 0.46 0.82 2.33 2.43 2.50 2.57 2.61 2.66
0.6 of the way from U_2 to Γ: -1.06 -0.97 -0.84 -0.80 -0.78 -0.76 -0.69 -0.67 0.46 0.81 2.35 2.41 2.52 2.56 2.60 2.64
0.8 of the way from U_2 to Γ: -1.01 -0.87 -0.83 -0.79 -0.76 -0.76 -0.67 -0.64 0.49 0.77 2.34 2.36 2.53 2.57 2.60 2.63
0.2 of the way from Γ to V_2: -1.00 -0.87 -0.84 -0.81 -0.77 -0.73 -0.67 -0.60 0.49 0.76 2.34 2.36 2.54 2.57 2.59 2.63
0.4 of the way from Γ to V_2: -1.03 -0.97 -0.85 -0.83 -0.79 -0.72 -0.66 -0.58 0.45 0.80 2.36 2.40 2.53 2.58 2.60 2.62
0.6 of the way from Γ to V_2: -1.04 -1.00 -0.88 -0.87 -0.80 -0.73 -0.65 -0.54 0.43 0.80 2.37 2.42 2.48 2.59 2.61 2.65
0.8 of the way from Γ to V_2: -1.03 -0.99 -0.91 -0.90 -0.80 -0.74 -0.65 -0.50 0.44 0.78 2.36 2.39 2.49 2.59 2.61 2.65
The density of states per eV and atom, smeared by 0.1 eV, against the energy in eV from the valence top. An orbital's share counts only what lies in the atoms' spheres. Energies with no states are left out. Columns: total, Cu s, Cu d, Cr d, Zn s, Zn d, Br p, Br d, I p, up, down.
-7.0: 0.03 0.00 0.00 0.00 0.00 0.03 0.00 0.00 0.00 0.02 0.01
-6.8: 1.10 0.00 0.00 0.00 0.00 0.98 0.04 0.00 0.00 0.57 0.53
-6.6: 2.14 0.00 0.00 0.00 0.00 1.96 0.05 0.00 0.01 1.06 1.09
-6.4: 0.30 0.00 0.00 0.00 0.00 0.27 0.00 0.00 0.00 0.14 0.16
-5.6: 0.10 0.00 0.00 0.00 0.01 0.00 0.03 0.00 0.00 0.09 0.02
-5.4: 0.29 0.00 0.00 0.00 0.04 0.00 0.10 0.00 0.01 0.14 0.15
-5.2: 0.34 0.01 0.00 0.00 0.03 0.01 0.11 0.00 0.01 0.20 0.14
-5.0: 0.35 0.01 0.01 0.01 0.01 0.01 0.12 0.00 0.02 0.25 0.10
-4.8: 0.58 0.02 0.02 0.01 0.01 0.01 0.20 0.00 0.03 0.34 0.24
-4.6: 0.66 0.02 0.03 0.02 0.00 0.01 0.23 0.00 0.03 0.35 0.31
-4.4: 0.68 0.01 0.09 0.02 0.00 0.01 0.22 0.00 0.03 0.36 0.32
-4.2: 0.93 0.01 0.08 0.05 0.00 0.01 0.33 0.00 0.04 0.62 0.31
-4.0: 1.26 0.00 0.07 0.07 0.00 0.01 0.47 0.00 0.06 0.69 0.57
-3.8: 1.24 0.00 0.08 0.09 0.00 0.01 0.46 0.00 0.06 0.65 0.59
-3.6: 1.14 0.00 0.08 0.10 0.00 0.01 0.41 0.00 0.06 0.60 0.53
-3.4: 1.16 0.00 0.09 0.12 0.00 0.01 0.42 0.00 0.06 0.65 0.51
-3.2: 1.10 0.00 0.12 0.11 0.00 0.01 0.40 0.00 0.06 0.50 0.60
-3.0: 1.17 0.00 0.17 0.11 0.00 0.01 0.41 0.00 0.07 0.50 0.67
-2.8: 1.30 0.00 0.22 0.11 0.00 0.01 0.44 0.00 0.07 0.68 0.62
-2.6: 1.34 0.00 0.26 0.10 0.00 0.01 0.46 0.00 0.07 0.67 0.68
-2.4: 1.38 0.00 0.30 0.11 0.00 0.01 0.46 0.00 0.07 0.70 0.67
-2.2: 1.51 0.00 0.33 0.14 0.00 0.01 0.49 0.00 0.08 0.84 0.66
-2.0: 1.55 0.00 0.32 0.19 0.00 0.01 0.49 0.00 0.09 0.78 0.77
-1.8: 1.43 0.00 0.23 0.22 0.00 0.01 0.46 0.00 0.09 0.75 0.68
-1.6: 1.29 0.00 0.13 0.22 0.00 0.01 0.45 0.00 0.09 0.73 0.55
-1.4: 1.25 0.00 0.11 0.19 0.00 0.01 0.47 0.00 0.10 0.75 0.51
-1.2: 1.13 0.00 0.10 0.16 0.00 0.01 0.43 0.00 0.10 0.66 0.47
-1.0: 1.15 0.00 0.11 0.16 0.00 0.01 0.41 0.00 0.14 0.66 0.49
-0.8: 1.23 0.00 0.13 0.11 0.00 0.01 0.35 0.00 0.26 0.63 0.60
-0.6: 0.79 0.00 0.09 0.06 0.00 0.00 0.20 0.00 0.20 0.46 0.33
-0.4: 0.22 0.00 0.03 0.01 0.00 0.00 0.06 0.00 0.04 0.18 0.03
-0.2: 0.06 0.00 0.01 0.00 0.00 0.00 0.01 0.00 0.02 0.06 0.00
0.0: 0.13 0.00 0.03 0.00 0.00 0.00 0.03 0.00 0.04 0.13 0.00
0.2: 0.01 0.00 0.00 0.00 0.00 0.00 0.00 0.00 0.00 0.01 0.00
0.4: 0.11 0.00 0.05 0.00 0.00 0.00 0.02 0.00 0.01 0.00 0.11
0.6: 0.09 0.00 0.04 0.00 0.00 0.00 0.02 0.00 0.01 0.00 0.09
0.8: 0.14 0.00 0.05 0.00 0.00 0.00 0.02 0.00 0.03 0.00 0.14
1.0: 0.02 0.00 0.01 0.00 0.00 0.00 0.00 0.00 0.00 0.00 0.02
1.2: 0.12 0.00 0.00 0.07 0.00 0.00 0.02 0.00 0.01 0.12 0.00
1.4: 0.58 0.00 0.00 0.34 0.00 0.00 0.10 0.00 0.02 0.58 0.00
1.6: 0.57 0.00 0.00 0.33 0.00 0.00 0.11 0.00 0.03 0.57 0.00
1.8: 0.15 0.00 0.00 0.08 0.00 0.00 0.03 0.00 0.01 0.15 0.00
2.2: 0.08 0.00 0.00 0.06 0.00 0.00 0.00 0.00 0.00 0.00 0.08
2.4: 0.38 0.00 0.00 0.26 0.00 0.00 0.01 0.01 0.00 0.00 0.38
2.6: 0.79 0.00 0.00 0.56 0.00 0.00 0.03 0.01 0.01 0.00 0.79
2.8: 1.07 0.00 0.00 0.76 0.00 0.00 0.07 0.01 0.01 0.00 1.07
3.0: 0.83 0.00 0.00 0.58 0.00 0.00 0.08 0.01 0.01 0.00 0.83
3.2: 0.39 0.00 0.00 0.27 0.00 0.00 0.04 0.00 0.01 0.00 0.39
3.4: 0.03 0.00 0.00 0.02 0.00 0.00 0.00 0.00 0.00 0.00 0.03
3.6: 0.01 0.00 0.00 0.00 0.00 0.00 0.00 0.00 0.00 0.01 0.00
3.8: 0.04 0.00 0.00 0.00 0.01 0.00 0.01 0.00 0.00 0.03 0.01
4.0: 0.16 0.00 0.00 0.00 0.04 0.00 0.03 0.01 0.01 0.11 0.05
4.2: 0.29 0.01 0.00 0.01 0.07 0.00 0.05 0.01 0.01 0.15 0.14
4.4: 0.20 0.01 0.00 0.01 0.05 0.00 0.04 0.01 0.01 0.06 0.13
4.6: 0.04 0.00 0.00 0.00 0.01 0.00 0.01 0.00 0.00 0.02 0.03
4.8: 0.15 0.03 0.00 0.00 0.01 0.00 0.02 0.01 0.01 0.13 0.02
5.0: 0.25 0.05 0.00 0.01 0.01 0.00 0.03 0.01 0.01 0.12 0.13
5.2: 0.20 0.04 0.00 0.00 0.01 0.00 0.02 0.01 0.01 0.08 0.12
5.4: 0.13 0.02 0.00 0.00 0.00 0.00 0.01 0.01 0.01 0.05 0.08
5.6: 0.23 0.01 0.00 0.00 0.00 0.00 0.02 0.01 0.00 0.18 0.05
5.8: 0.38 0.01 0.00 0.00 0.00 0.00 0.03 0.02 0.01 0.19 0.19
6.0: 0.40 0.00 0.00 0.00 0.00 0.00 0.03 0.02 0.00 0.21 0.19
6.2: 0.42 0.00 0.00 0.00 0.00 0.00 0.03 0.02 0.00 0.24 0.18
6.4: 0.47 0.00 0.00 0.00 0.00 0.00 0.03 0.03 0.01 0.30 0.16
6.6: 0.50 0.00 0.00 0.01 0.00 0.00 0.03 0.03 0.01 0.28 0.23
6.8: 0.58 0.00 0.00 0.01 0.00 0.00 0.04 0.04 0.01 0.27 0.31
7.0: 0.60 0.00 0.00 0.01 0.00 0.00 0.04 0.04 0.01 0.30 0.30
7.2: 0.70 0.00 0.00 0.01 0.00 0.00 0.04 0.05 0.01 0.35 0.35
7.4: 0.73 0.00 0.00 0.01 0.00 0.00 0.05 0.05 0.01 0.37 0.36
7.6: 0.72 0.00 0.00 0.01 0.00 0.00 0.05 0.05 0.01 0.34 0.38
7.8: 0.73 0.00 0.00 0.01 0.00 0.00 0.05 0.06 0.01 0.37 0.37
8.0: 0.74 0.00 0.00 0.01 0.00 0.00 0.05 0.06 0.01 0.37 0.36
8.2: 0.77 0.00 0.00 0.01 0.00 0.00 0.05 0.07 0.01 0.39 0.38
8.4: 0.81 0.00 0.00 0.01 0.00 0.00 0.05 0.07 0.01 0.43 0.39
8.6: 0.84 0.00 0.00 0.01 0.00 0.00 0.06 0.08 0.01 0.43 0.41
8.8: 0.86 0.00 0.01 0.02 0.00 0.00 0.06 0.08 0.01 0.45 0.41
9.0: 0.90 0.00 0.01 0.02 0.00 0.00 0.06 0.09 0.01 0.47 0.42
9.2: 0.93 0.00 0.01 0.02 0.00 0.00 0.07 0.10 0.01 0.46 0.47
9.4: 0.88 0.00 0.01 0.02 0.00 0.00 0.06 0.10 0.01 0.41 0.47
9.6: 0.83 0.00 0.00 0.02 0.00 0.00 0.06 0.10 0.01 0.40 0.43

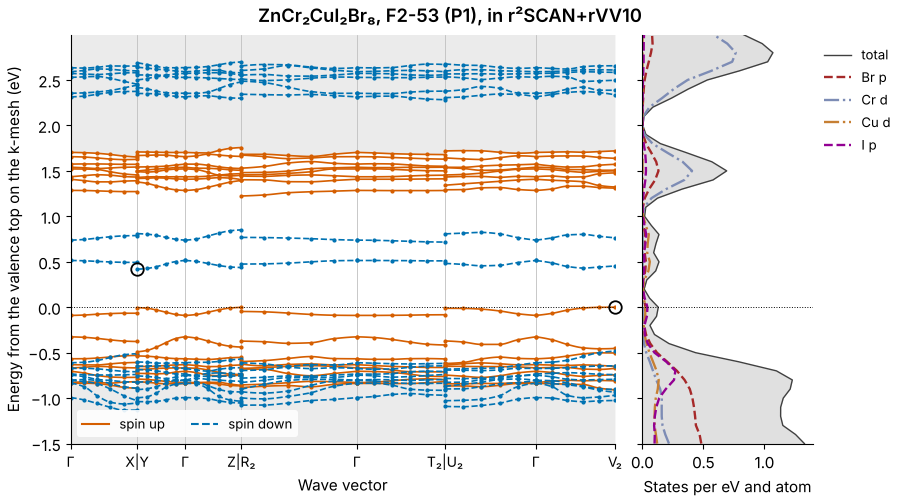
Bands and density of states of F2-53, in its cell of 28 atoms. The gap is 0.42 eV and indirect. The valence top lies at V₂ with most weight on I p, and the conduction bottom at Y with most on Cu d. Dots are calculated levels and lines join them in order of energy; only 16 bands round the valence top were kept for each spin, and any others lie in the grey areas. Rings mark the band edges.

F2-535, an ordering of polymorph F2, has 28 atoms in the cell that was calculated.
Relaxed:
P1; a 7.980, b 10.162, c 10.701, α 66.0, β 89.6, γ 82.4
Zn 0.136 0.466 0.622
Zn 0.817 0.851 0.806
Cr 0.015 0.183 0.527
Cr 0.407 0.395 0.935
Cr 0.520 0.678 0.033
Cr 0.911 0.882 0.429
Cu 0.629 0.982 0.136
Cu 0.300 0.375 0.297
I 0.604 0.182 0.888
I 0.427 0.558 0.666
I 0.351 0.897 0.092
I 0.725 0.100 0.480
Br 0.861 0.379 0.586
Br 0.640 0.814 0.376
Br 0.023 0.011 0.781
Br 0.295 0.257 0.564
Br 0.399 0.220 0.179
Br 0.250 0.604 0.982
Br 0.009 0.357 0.282
Br 0.168 0.978 0.474
Br 0.087 0.681 0.389
Br 0.134 0.330 0.880
Br 0.521 0.513 0.283
Br 0.809 0.742 0.062
Br 0.900 0.043 0.179
Br 0.910 0.704 0.678
Br 0.513 0.859 0.786
Br 0.674 0.474 0.985
Zn has 4 or 5 I/Br at 2.40–2.73 Å; Cr has 6 I/Br at 2.49–2.74 Å; Cu has 4 I/Br at 2.36–2.62 Å.
By those neighbours, no two Zn share an anion; the Cr polyhedra share edges with one another and form isolated groups; no two Cu share an anion. All the bonds between cations and anions together form a three-dimensional network.
Volume 28.03 Å³/atom. Energy +26.6 meV/atom above DFT's lowest, where the learned potential had +22.6 above its own lowest of these.
On the final k-mesh, 4×4×4, the largest force is 0.068 eV/Å.
The gap is 0.03 eV, and the smallest direct one 0.05 eV.
The valence top lies at k = (0.000, 0.000, 0.000) in the calculated cell's axes in the down spin, and is 57% Cu d, 35% Br p and 4% I p. Its inverse masses along x, y and z are 0.16, 0.38 and 0.18 per electron mass.
The conduction bottom lies at Y in the up spin, and is 36% Cu d, 35% I p, 24% Br p and 3% Cr d. Its inverse masses along x, y and z are 0.42, 0.10 and 0.00 per electron mass.
The net moment's size is 12.11 μB for the 28 atoms, with Cu 0.05, Cr 2.78 and I -0.08 to -0.03 in the atoms' spheres.
The relaxation and the bands in r²SCAN+rVV10 took 20667 s on 16 CPU cores (Intel(R) Xeon(R) Processor), not counting earlier runs of it.

F3-1, one ordering of polymorph F3, has 42 atoms in the cell that was calculated.
Its relaxation, from the learned potential's structure, with the volume in Å³/atom, the pressure in GPa, the largest force in eV/Å and the energy in meV/atom above the last step's:
26.748 +0.82 0.165 +1.56
27.285 +0.45 0.166 +0.57
27.447 +0.05 0.042 +0.03
27.465 -0.01 0.011 0.00
Relaxed:
P1; a 9.791, b 11.799, c 11.813, α 107.3, β 112.5, γ 98.0
Zn 0.666 0.238 0.787
Zn 0.015 0.093 0.888
Zn 0.979 0.888 0.087
Cr 0.327 0.961 0.019
Cr 0.666 0.030 0.963
Cr 0.010 0.293 0.707
Cr 0.342 0.363 0.644
Cr 0.665 0.628 0.361
Cr 0.990 0.695 0.286
Cu 0.318 0.760 0.219
Cu 0.340 0.563 0.427
Cu 0.669 0.427 0.575
I 0.508 0.964 0.264
I 0.468 0.626 0.122
I 0.161 0.360 0.398
I 0.195 0.702 0.526
I 0.851 0.628 0.603
I 0.808 0.289 0.467
Br 0.502 0.032 0.740
Br 0.534 0.552 0.683
Br 0.474 0.437 0.320
Br 0.518 0.367 0.867
Br 0.526 0.152 0.069
Br 0.470 0.839 0.916
Br 0.802 0.900 0.858
Br 0.191 0.092 0.122
Br 0.180 0.295 0.929
Br 0.174 0.890 0.323
Br 0.134 0.771 0.976
Br 0.152 0.957 0.796
Br 0.199 0.485 0.746
Br 0.144 0.171 0.594
Br 0.482 0.235 0.542
Br 0.872 0.418 0.814
Br 0.817 0.692 0.062
Br 0.854 0.225 0.008
Br 0.826 0.096 0.664
Br 0.849 0.031 0.182
Br 0.861 0.819 0.405
Br 0.798 0.504 0.247
Br 0.129 0.572 0.182
Br 0.531 0.753 0.470
Zn has 6 Br at 2.47–2.90 Å; Cr has 6 I/Br at 2.50–2.75 Å; Cu has 5 I/Br at 2.49–2.89 Å (uncounted ones from 2.94).
By those neighbours, the Zn polyhedra share edges with one another and form isolated groups; the Cr polyhedra share edges with one another and form isolated groups; the Cu polyhedra share corners with one another and form isolated groups. All the bonds between cations and anions together form sheets.

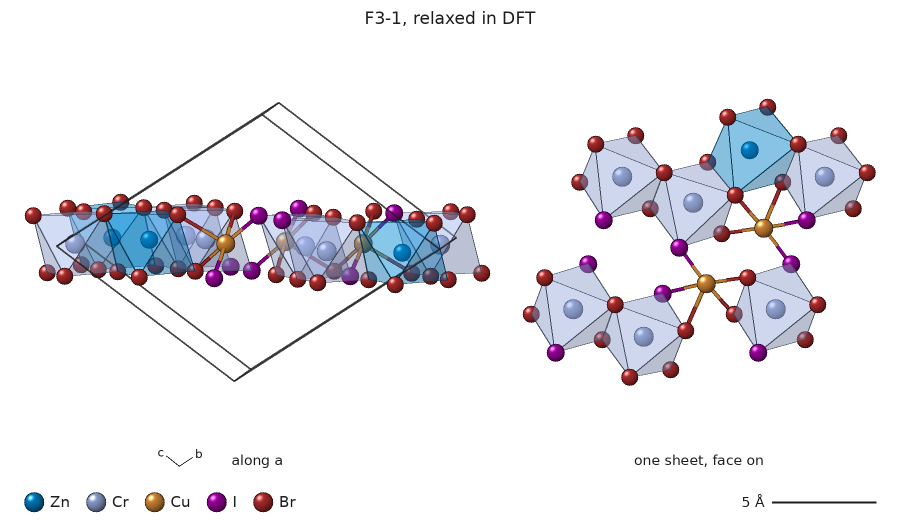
F3-1, relaxed in DFT, seen along a (left) and as one sheet, face on (right), with its conventional cell outlined. Polyhedra are drawn round Zn and Cr.

Volume 27.46 Å³/atom. Energy +3.8 meV/atom above DFT's lowest, where the learned potential had +2.3 above its own lowest of these.
On the final k-mesh, 3×2×3, the largest force is 0.009 eV/Å.
The gap is 0.47 eV, and the smallest direct one 0.62 eV.
The valence top lies at k = (0.333, 0.500, 0.333) in the calculated cell's axes in the up spin, and is 64% I p, 13% Cu d, 12% Br p and 9% Cr d. Its inverse masses along x, y and z are 0.13, 0.36 and 0.05 per electron mass.
The conduction bottom lies at k = (0.000, 0.500, 0.000) in the calculated cell's axes in the down spin, and is 54% Cu d, 26% I p and 18% Br p. Its inverse masses along x, y and z are 0.21, 0.25 and 0.13 per electron mass.
The net moment's size is 21.00 μB for the 42 atoms, with Cr 2.78 to 2.80, Cu 0.39 to 0.40 and I 0.09 to 0.11 in the atoms' spheres.
The relaxation and the bands in r²SCAN+rVV10 took 14562 s on 16 CPU cores (AMD EPYC).
The density of states per eV and atom, smeared by 0.1 eV, against the energy in eV from the valence top. An orbital's share counts only what lies in the atoms' spheres. Energies with no states are left out. Columns: total, Cr d, Cu s, Cu d, Zn s, Zn d, Br p, I p, up, down.
-6.8: 0.33 0.00 0.00 0.00 0.00 0.30 0.01 0.00 0.18 0.15
-6.6: 1.88 0.00 0.00 0.00 0.00 1.71 0.05 0.00 0.95 0.93
-6.4: 1.30 0.00 0.00 0.00 0.00 1.22 0.02 0.00 0.63 0.67
-6.2: 0.05 0.00 0.00 0.00 0.00 0.04 0.00 0.00 0.02 0.03
-5.6: 0.04 0.00 0.00 0.00 0.01 0.00 0.01 0.00 0.04 0.00
-5.4: 0.32 0.01 0.00 0.00 0.04 0.01 0.11 0.00 0.22 0.10
-5.2: 0.42 0.01 0.01 0.00 0.04 0.01 0.14 0.01 0.20 0.22
-5.0: 0.35 0.01 0.01 0.01 0.01 0.01 0.12 0.02 0.23 0.11
-4.8: 0.55 0.02 0.02 0.01 0.00 0.01 0.19 0.02 0.32 0.23
-4.6: 0.74 0.02 0.02 0.02 0.00 0.01 0.27 0.03 0.40 0.34
-4.4: 1.00 0.03 0.01 0.06 0.00 0.01 0.38 0.03 0.53 0.47
-4.2: 1.03 0.04 0.00 0.08 0.00 0.01 0.38 0.04 0.56 0.47
-4.0: 0.98 0.05 0.00 0.06 0.00 0.01 0.36 0.05 0.53 0.45
-3.8: 0.97 0.07 0.00 0.06 0.00 0.01 0.36 0.05 0.54 0.43
-3.6: 1.05 0.10 0.00 0.06 0.00 0.01 0.39 0.05 0.63 0.42
-3.4: 1.09 0.11 0.00 0.08 0.00 0.01 0.41 0.05 0.59 0.49
-3.2: 1.24 0.14 0.00 0.11 0.00 0.01 0.46 0.06 0.66 0.58
-3.0: 1.24 0.12 0.00 0.16 0.00 0.01 0.44 0.07 0.57 0.67
-2.8: 1.27 0.10 0.00 0.19 0.00 0.01 0.45 0.08 0.52 0.76
-2.6: 1.31 0.10 0.00 0.23 0.00 0.01 0.45 0.08 0.65 0.66
-2.4: 1.43 0.12 0.00 0.32 0.00 0.01 0.46 0.08 0.79 0.64
-2.2: 1.47 0.15 0.00 0.33 0.00 0.01 0.46 0.09 0.78 0.68
-2.0: 1.43 0.17 0.00 0.32 0.00 0.01 0.43 0.09 0.76 0.67
-1.8: 1.37 0.18 0.00 0.27 0.00 0.01 0.44 0.09 0.73 0.64
-1.6: 1.43 0.26 0.00 0.23 0.00 0.02 0.45 0.08 0.78 0.65
-1.4: 1.30 0.24 0.00 0.14 0.00 0.02 0.46 0.08 0.72 0.58
-1.2: 1.13 0.18 0.00 0.08 0.00 0.02 0.46 0.08 0.66 0.48
-1.0: 0.88 0.12 0.00 0.05 0.00 0.01 0.36 0.08 0.54 0.34
-0.8: 0.83 0.09 0.00 0.08 0.00 0.00 0.28 0.13 0.53 0.30
-0.6: 0.70 0.05 0.00 0.11 0.00 0.00 0.20 0.15 0.42 0.28
-0.4: 0.56 0.02 0.00 0.09 0.00 0.00 0.11 0.16 0.28 0.28
-0.2: 0.49 0.02 0.00 0.06 0.00 0.00 0.07 0.18 0.28 0.20
0.0: 0.18 0.01 0.00 0.02 0.00 0.00 0.02 0.07 0.16 0.02
0.2: 0.01 0.00 0.00 0.00 0.00 0.00 0.00 0.00 0.01 0.00
0.4: 0.08 0.00 0.00 0.03 0.00 0.00 0.01 0.02 0.00 0.08
0.6: 0.22 0.00 0.00 0.09 0.00 0.00 0.03 0.05 0.00 0.22
0.8: 0.06 0.00 0.00 0.02 0.00 0.00 0.01 0.01 0.00 0.06
1.2: 0.04 0.03 0.00 0.00 0.00 0.00 0.01 0.00 0.04 0.00
1.4: 0.48 0.28 0.00 0.00 0.00 0.00 0.09 0.02 0.48 0.00
1.6: 0.76 0.44 0.00 0.00 0.00 0.00 0.15 0.04 0.76 0.00
1.8: 0.15 0.09 0.00 0.00 0.00 0.00 0.03 0.01 0.15 0.00
2.0: 0.01 0.00 0.00 0.00 0.00 0.00 0.00 0.00 0.00 0.00
2.2: 0.13 0.08 0.00 0.00 0.01 0.00 0.00 0.00 0.00 0.13
2.4: 0.36 0.24 0.00 0.00 0.01 0.00 0.01 0.00 0.00 0.36
2.6: 0.62 0.43 0.00 0.00 0.01 0.00 0.03 0.01 0.00 0.62
2.8: 1.05 0.75 0.00 0.00 0.00 0.00 0.06 0.01 0.00 1.05
3.0: 0.97 0.68 0.00 0.00 0.00 0.00 0.09 0.02 0.00 0.97
3.2: 0.43 0.30 0.00 0.00 0.00 0.00 0.04 0.01 0.00 0.43
3.4: 0.03 0.01 0.00 0.00 0.00 0.00 0.00 0.00 0.01 0.02
3.6: 0.16 0.00 0.00 0.00 0.06 0.00 0.04 0.00 0.16 0.00
3.8: 0.28 0.02 0.00 0.00 0.09 0.00 0.07 0.00 0.17 0.11
4.0: 0.22 0.03 0.00 0.00 0.06 0.00 0.05 0.00 0.02 0.19
4.2: 0.05 0.01 0.00 0.00 0.01 0.00 0.01 0.00 0.00 0.05
4.6: 0.08 0.00 0.02 0.00 0.00 0.00 0.01 0.00 0.08 0.00
4.8: 0.20 0.00 0.05 0.00 0.00 0.00 0.02 0.01 0.13 0.07
5.0: 0.24 0.01 0.07 0.00 0.00 0.00 0.02 0.02 0.13 0.11
5.2: 0.15 0.01 0.04 0.00 0.00 0.00 0.02 0.01 0.02 0.14
5.4: 0.04 0.00 0.01 0.00 0.00 0.00 0.00 0.00 0.00 0.04
5.6: 0.01 0.00 0.00 0.00 0.00 0.00 0.00 0.00 0.01 0.00
5.8: 0.13 0.00 0.00 0.00 0.00 0.00 0.01 0.00 0.12 0.01
6.0: 0.33 0.00 0.00 0.00 0.00 0.00 0.02 0.00 0.24 0.09
6.2: 0.51 0.00 0.00 0.00 0.00 0.00 0.03 0.01 0.30 0.21
6.4: 0.56 0.00 0.00 0.00 0.00 0.00 0.04 0.01 0.28 0.28
6.6: 0.47 0.00 0.00 0.00 0.00 0.00 0.03 0.01 0.27 0.20
6.8: 0.49 0.00 0.00 0.00 0.00 0.00 0.03 0.01 0.28 0.21
7.0: 0.57 0.01 0.00 0.00 0.00 0.00 0.03 0.01 0.27 0.29
7.2: 0.54 0.01 0.00 0.00 0.00 0.00 0.03 0.01 0.22 0.32

F3-1003, an ordering of polymorph F3, has 42 atoms in the cell that was calculated.
Relaxed:
P1; a 10.089, b 11.462, c 11.886, α 69.1, β 85.3, γ 65.7
Zn 0.166 0.551 0.561
Zn 0.332 0.363 0.355
Zn 0.664 0.302 0.317
Cr 0.104 0.229 0.241
Cr 0.696 0.961 0.982
Cr 0.897 0.437 0.443
Cr 0.309 0.697 0.701
Cr 0.700 0.638 0.629
Cr 0.893 0.090 0.116
Cu 0.837 0.770 0.782
Cu 0.324 0.035 0.029
Cu 0.137 0.884 0.888
I 0.064 0.122 0.911
I 0.852 0.344 0.095
I 0.350 0.791 0.049
I 0.449 0.739 0.495
I 0.860 0.988 0.780
I 0.957 0.183 0.449
Br 0.240 0.262 0.054
Br 0.758 0.726 0.986
Br 0.839 0.672 0.439
Br 0.129 0.343 0.576
Br 0.659 0.872 0.613
Br 0.329 0.139 0.370
Br 0.478 0.074 0.842
Br 0.548 0.931 0.161
Br 0.927 0.861 0.121
Br 0.261 0.930 0.691
Br 0.761 0.401 0.628
Br 0.127 0.000 0.247
Br 0.673 0.524 0.310
Br 0.556 0.600 0.811
Br 0.923 0.545 0.770
Br 0.076 0.783 0.575
Br 0.242 0.600 0.358
Br 0.754 0.066 0.297
Br 0.182 0.656 0.897
Br 0.673 0.191 0.976
Br 0.356 0.455 0.721
Br 0.454 0.412 0.165
Br 0.543 0.250 0.506
Br 0.042 0.463 0.250
Zn has 4 to 6 I/Br at 2.40–3.14 Å (uncounted ones from 3.19); Cr has 6 I/Br at 2.45–2.87 Å; Cu has 4 or 5 I/Br at 2.41–2.76 Å.
By those neighbours, the Zn polyhedra share corners and edges with one another and form isolated groups; the Cr polyhedra share edges with one another and form isolated groups; the Cu polyhedra share corners and edges with one another and form isolated groups. All the bonds between cations and anions together form sheets.
Volume 27.79 Å³/atom. Energy +19.3 meV/atom above DFT's lowest, where the learned potential had +23.1 above its own lowest of these.
On the final k-mesh, 3×3×2, the largest force is 0.018 eV/Å.
The gap is 0.40 eV, and the smallest direct one 0.43 eV.
The valence top lies at k = (0.000, 0.333, 0.000) in the calculated cell's axes in the up spin, and is 36% Br p, 28% Cu d, 27% I p and 7% Cr d. Its inverse masses along x, y and z are 0.62, 0.06 and 0.05 per electron mass.
The conduction bottom lies at k = (0.333, 0.000, 0.000) in the calculated cell's axes in the up spin, and is 52% Cu d, 28% Br p and 16% I p. Its inverse masses along x, y and z are 0.08, 0.20 and 0.05 per electron mass.
The net moment's size is 19.00 μB for the 42 atoms, with Br -0.09 to 0.07, I -0.09 to 0.28, Cu -0.37 to 0.38 and Cr 2.77 to 2.80 in the atoms' spheres.
The relaxation and the bands in r²SCAN+rVV10 took 19962 s on 16 CPU cores (AMD EPYC), not counting earlier runs of it.

F3-15, an ordering of polymorph F3, has 42 atoms in the cell that was calculated.
Its relaxation, from the learned potential's structure, with the volume in Å³/atom, the pressure in GPa, the largest force in eV/Å and the energy in meV/atom above the last step's:
26.712 +0.84 0.159 +1.64
27.249 +0.47 0.176 +0.61
27.453 +0.03 0.078 +0.07
27.478 -0.02 0.017 0.00
Relaxed:
P1; a 9.815, b 11.801, c 11.807, α 107.1, β 112.5, γ 98.5
Zn 0.660 0.226 0.766
Zn 0.338 0.750 0.207
Zn 0.997 0.908 0.121
Cr 0.338 0.960 0.037
Cr 0.666 0.031 0.968
Cr 0.001 0.294 0.698
Cr 0.339 0.360 0.641
Cr 0.660 0.625 0.352
Cr 0.992 0.698 0.289
Cu 0.336 0.563 0.424
Cu 0.995 0.093 0.897
Cu 0.678 0.437 0.573
I 0.544 0.571 0.692
I 0.186 0.294 0.940
I 0.158 0.359 0.395
I 0.189 0.697 0.526
I 0.139 0.955 0.796
I 0.805 0.296 0.460
Br 0.506 0.956 0.259
Br 0.500 0.025 0.742
Br 0.467 0.437 0.314
Br 0.521 0.359 0.860
Br 0.484 0.619 0.128
Br 0.529 0.152 0.076
Br 0.474 0.839 0.926
Br 0.811 0.906 0.870
Br 0.203 0.085 0.145
Br 0.180 0.896 0.339
Br 0.151 0.762 0.989
Br 0.202 0.484 0.747
Br 0.135 0.169 0.587
Br 0.478 0.237 0.535
Br 0.871 0.423 0.807
Br 0.828 0.626 0.577
Br 0.826 0.703 0.068
Br 0.855 0.223 0.004
Br 0.806 0.102 0.653
Br 0.847 0.040 0.193
Br 0.856 0.818 0.401
Br 0.797 0.504 0.243
Br 0.128 0.573 0.182
Br 0.521 0.755 0.453
Zn has 5 or 6 Br at 2.48–2.95 Å (uncounted ones from 2.98); Cr has 6 I/Br at 2.51–2.76 Å; Cu has 5 or 6 I/Br at 2.47–3.00 Å (uncounted ones from 2.89).
By those neighbours, the Zn polyhedra share corners with one another and form isolated groups; the Cr polyhedra share edges with one another and form isolated groups; the Cu polyhedra share corners with one another and form isolated groups. All the bonds between cations and anions together form sheets.

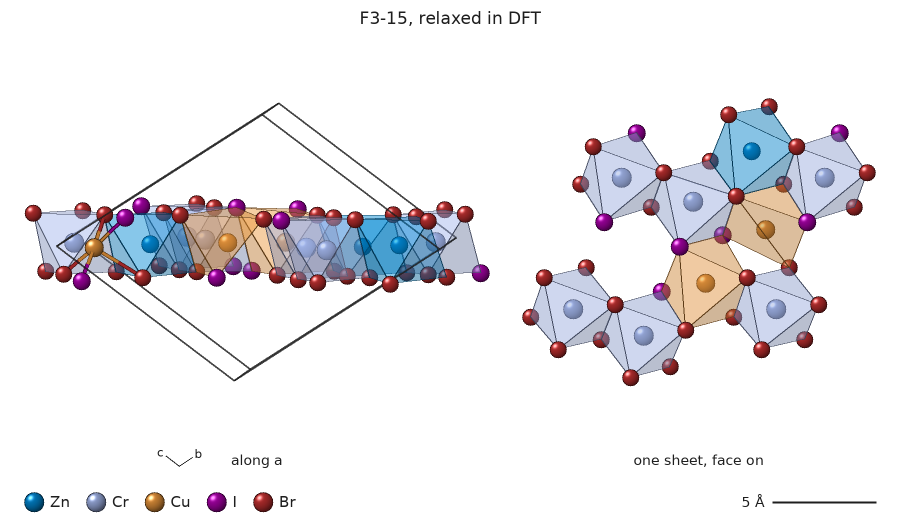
F3-15, relaxed in DFT, seen along a (left) and as one sheet, face on (right), with its conventional cell outlined. Polyhedra are drawn round Zn, Cr and Cu where four to nine neighbours enclose it.

Volume 27.48 Å³/atom. Energy +6.0 meV/atom above DFT's lowest, where the learned potential had +4.6 above its own lowest of these.
On the final k-mesh, 3×3×2, the largest force is 0.016 eV/Å.
The gap is 0.39 eV, and the smallest direct one 0.52 eV.
The valence top lies at k = (-0.333, 0.333, 0.500) in the calculated cell's axes in the up spin, and is 57% I p, 17% Cu d, 16% Br p and 8% Cr d. Its inverse masses along x, y and z are 0.20, 0.10 and 0.39 per electron mass.
The conduction bottom lies at k = (-0.333, 0.333, 0.500) in the calculated cell's axes in the down spin, and is 55% Cu d, 22% I p and 19% Br p. Its inverse masses along x, y and z are 0.07, 0.15 and 0.29 per electron mass.
The net moment's size is 21.00 μB for the 42 atoms, with Cr 2.77 to 2.80, Cu 0.40 to 0.41, Br -0.04 to 0.08 and I 0.04 to 0.11 in the atoms' spheres.
The relaxation and the bands in r²SCAN+rVV10 took 22990 s on 16 CPU cores (Intel(R) Xeon(R) Processor @ 2.80GHz).
The density of states per eV and atom, smeared by 0.1 eV, against the energy in eV from the valence top. An orbital's share counts only what lies in the atoms' spheres. Energies with no states are left out. Columns: total, Cr d, Cu s, Cu d, Zn s, Zn d, Br p, I p, up, down.
-6.8: 0.08 0.00 0.00 0.00 0.00 0.07 0.00 0.00 0.05 0.04
-6.6: 1.36 0.00 0.00 0.00 0.00 1.23 0.05 0.00 0.70 0.66
-6.4: 1.95 0.00 0.00 0.00 0.00 1.81 0.04 0.00 0.96 0.99
-6.2: 0.21 0.00 0.00 0.00 0.00 0.19 0.00 0.00 0.09 0.11
-5.6: 0.01 0.00 0.00 0.00 0.00 0.00 0.00 0.00 0.01 0.00
-5.4: 0.21 0.01 0.00 0.00 0.03 0.00 0.07 0.00 0.17 0.04
-5.2: 0.45 0.01 0.00 0.00 0.05 0.01 0.15 0.01 0.22 0.23
-5.0: 0.38 0.01 0.01 0.01 0.02 0.01 0.12 0.02 0.26 0.12
-4.8: 0.52 0.01 0.02 0.01 0.01 0.01 0.18 0.03 0.28 0.25
-4.6: 0.64 0.02 0.01 0.02 0.00 0.01 0.23 0.03 0.36 0.28
-4.4: 0.90 0.03 0.01 0.06 0.00 0.01 0.33 0.04 0.52 0.38
-4.2: 1.12 0.04 0.01 0.08 0.00 0.01 0.41 0.05 0.59 0.53
-4.0: 1.03 0.05 0.00 0.07 0.00 0.01 0.38 0.05 0.53 0.50
-3.8: 0.94 0.06 0.00 0.06 0.00 0.01 0.34 0.04 0.53 0.41
-3.6: 0.99 0.10 0.00 0.06 0.00 0.01 0.36 0.05 0.59 0.40
-3.4: 1.09 0.11 0.00 0.08 0.00 0.01 0.40 0.05 0.62 0.46
-3.2: 1.21 0.13 0.00 0.12 0.00 0.01 0.44 0.06 0.65 0.57
-3.0: 1.29 0.13 0.00 0.16 0.00 0.01 0.46 0.07 0.60 0.69
-2.8: 1.29 0.11 0.00 0.21 0.00 0.01 0.44 0.08 0.58 0.72
-2.6: 1.36 0.11 0.00 0.26 0.00 0.01 0.45 0.08 0.66 0.70
-2.4: 1.47 0.11 0.00 0.34 0.00 0.01 0.47 0.08 0.77 0.70
-2.2: 1.47 0.13 0.00 0.34 0.00 0.01 0.47 0.08 0.78 0.68
-2.0: 1.34 0.15 0.00 0.28 0.00 0.01 0.42 0.08 0.68 0.66
-1.8: 1.31 0.18 0.00 0.25 0.00 0.01 0.41 0.09 0.68 0.63
-1.6: 1.41 0.26 0.00 0.21 0.00 0.02 0.45 0.09 0.81 0.60
-1.4: 1.26 0.23 0.00 0.13 0.00 0.02 0.44 0.08 0.71 0.55
-1.2: 1.23 0.19 0.00 0.09 0.00 0.02 0.51 0.08 0.69 0.54
-1.0: 1.04 0.14 0.00 0.06 0.00 0.01 0.44 0.08 0.61 0.43
-0.8: 0.82 0.10 0.00 0.06 0.00 0.00 0.30 0.11 0.52 0.30
-0.6: 0.70 0.06 0.00 0.09 0.00 0.00 0.20 0.15 0.45 0.25
-0.4: 0.62 0.03 0.00 0.10 0.00 0.00 0.13 0.18 0.36 0.26
-0.2: 0.50 0.02 0.00 0.08 0.00 0.00 0.09 0.17 0.28 0.22
0.0: 0.17 0.01 0.00 0.03 0.00 0.00 0.02 0.06 0.13 0.04
0.2: 0.02 0.00 0.00 0.01 0.00 0.00 0.00 0.01 0.01 0.01
0.4: 0.14 0.00 0.00 0.06 0.00 0.00 0.02 0.03 0.00 0.14
0.6: 0.17 0.00 0.00 0.07 0.00 0.00 0.02 0.04 0.00 0.17
0.8: 0.04 0.00 0.00 0.01 0.00 0.00 0.00 0.01 0.00 0.04
1.2: 0.02 0.01 0.00 0.00 0.00 0.00 0.00 0.00 0.02 0.00
1.4: 0.34 0.20 0.00 0.00 0.00 0.00 0.06 0.01 0.34 0.00
1.6: 0.81 0.47 0.00 0.00 0.00 0.00 0.16 0.04 0.81 0.00
1.8: 0.26 0.15 0.00 0.00 0.00 0.00 0.05 0.01 0.26 0.00
2.2: 0.06 0.04 0.00 0.00 0.00 0.00 0.00 0.00 0.00 0.06
2.4: 0.35 0.23 0.00 0.00 0.01 0.00 0.01 0.00 0.00 0.35
2.6: 0.52 0.36 0.00 0.00 0.01 0.00 0.02 0.00 0.00 0.52
2.8: 1.01 0.72 0.00 0.00 0.00 0.00 0.05 0.01 0.00 1.01
3.0: 1.02 0.72 0.00 0.00 0.00 0.00 0.09 0.02 0.00 1.02
3.2: 0.58 0.41 0.00 0.00 0.00 0.00 0.06 0.01 0.00 0.58
3.4: 0.04 0.03 0.00 0.00 0.00 0.00 0.00 0.00 0.00 0.04
3.6: 0.08 0.00 0.00 0.00 0.03 0.00 0.02 0.00 0.08 0.00
3.8: 0.25 0.01 0.00 0.00 0.08 0.00 0.06 0.00 0.20 0.05
4.0: 0.26 0.03 0.00 0.00 0.08 0.00 0.06 0.00 0.07 0.19
4.2: 0.12 0.02 0.00 0.00 0.03 0.00 0.03 0.00 0.00 0.12
4.4: 0.02 0.00 0.00 0.00 0.00 0.00 0.00 0.00 0.01 0.00
4.6: 0.10 0.00 0.03 0.00 0.00 0.00 0.01 0.01 0.09 0.01
4.8: 0.21 0.01 0.06 0.00 0.00 0.00 0.02 0.01 0.13 0.08
5.0: 0.22 0.01 0.06 0.00 0.00 0.00 0.02 0.02 0.12 0.11
5.2: 0.14 0.01 0.04 0.00 0.00 0.00 0.01 0.01 0.01 0.13
5.4: 0.03 0.00 0.01 0.00 0.00 0.00 0.00 0.00 0.00 0.03
5.6: 0.01 0.00 0.00 0.00 0.00 0.00 0.00 0.00 0.01 0.00
5.8: 0.12 0.00 0.00 0.00 0.00 0.00 0.01 0.00 0.11 0.01
6.0: 0.30 0.00 0.00 0.00 0.00 0.00 0.02 0.00 0.23 0.08
6.2: 0.48 0.00 0.00 0.00 0.00 0.00 0.03 0.01 0.26 0.21
6.4: 0.50 0.00 0.00 0.00 0.00 0.00 0.03 0.01 0.27 0.23
6.6: 0.49 0.00 0.00 0.00 0.00 0.00 0.03 0.01 0.29 0.20
6.8: 0.50 0.00 0.00 0.00 0.00 0.00 0.03 0.01 0.29 0.21
7.0: 0.54 0.01 0.00 0.00 0.00 0.00 0.03 0.01 0.26 0.28
7.2: 0.59 0.01 0.00 0.00 0.00 0.00 0.03 0.01 0.24 0.35

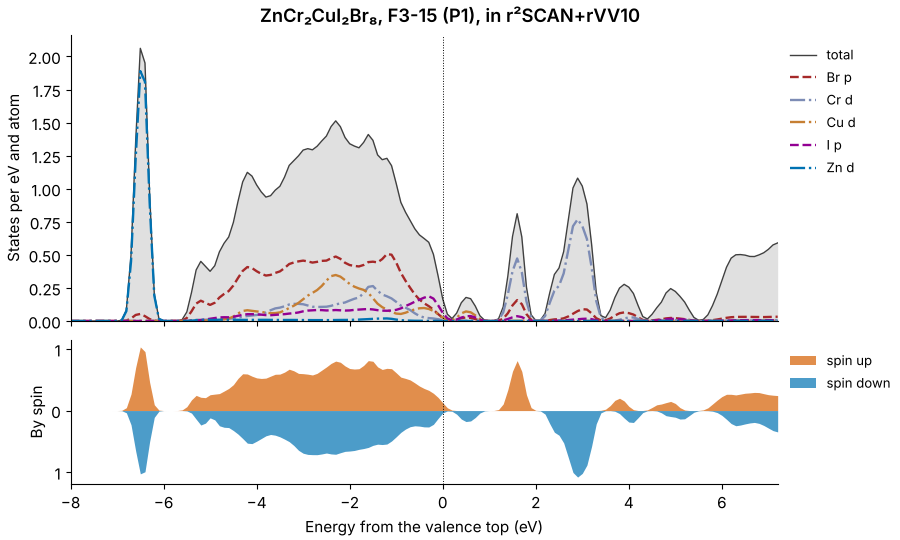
Density of states of F3-15, smeared by 0.1 eV. The gap on the k-mesh is 0.39 eV. The valence top has most weight on I p, and the conduction bottom on Cu d. No bands along a path were calculated for this cell of 42 atoms.
